# The vibrations of Li5H2NO2

The nominal charges in Li5H2NO2 are Li +1, H +1, N -3 and O -2. These are the harmonic vibrations of its low states, in a learned interatomic potential.

## S1, at 0.0 meV/atom

Harmonic phonons, in a supercell of 160 atoms: the mean frequency is 20.22 THz and the highest 105.56 THz.
This small supercell only interpolates most wave vectors, so imaginary modes in it are weak evidence of instability. They came out at q = (0, 0, 0.5), 2.47i THz (its cell is too large to follow).
On the mesh, 0.1% of the modes came out below 0.3i THz. Imaginary modes count as real in what follows.
The zero-point energy is 125.5 meV/atom. The vibrational free energy is 111.8 meV/atom at 300 K and -37.3 at 900 K, with entropies of 1.42 and 4.01 k per atom.

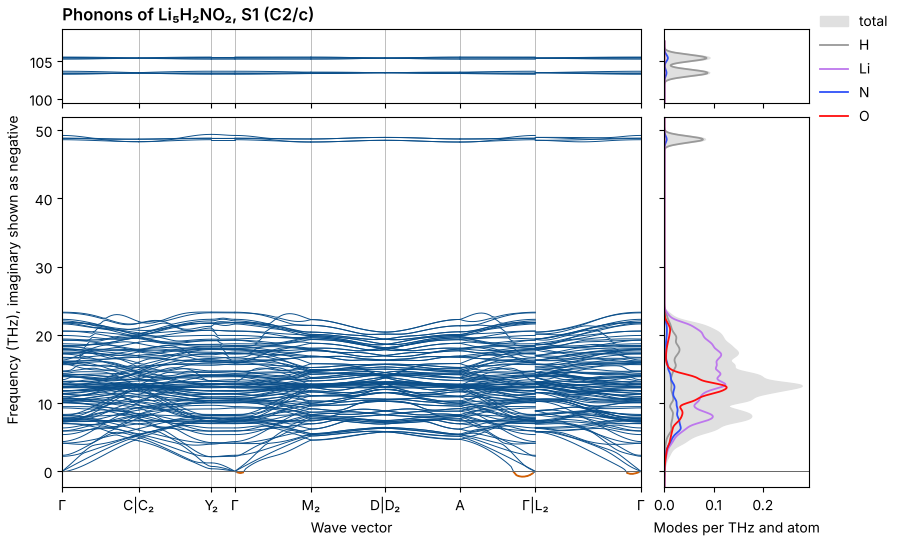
The phonon dispersion of S1, the lowest state, and its density of states by element, from finite displacements in a supercell of 1280 atoms in the learned potential, with no splitting of longitudinal and transverse optical modes at Γ (the frequency axis is broken). A branch dips to 0.79i THz, but only where it is interpolated: at the wave vectors that the supercell holds, none is imaginary. The search's smaller supercell had given 2.47i THz at q = (0, 0, 0.5), which this one doesn't bear out. The top tenth of the frequency range, which ends near 105.6 THz, is 94% H by kinetic energy, and the lowest 15% of the modes are 45% Li, 25% N and 20% O.

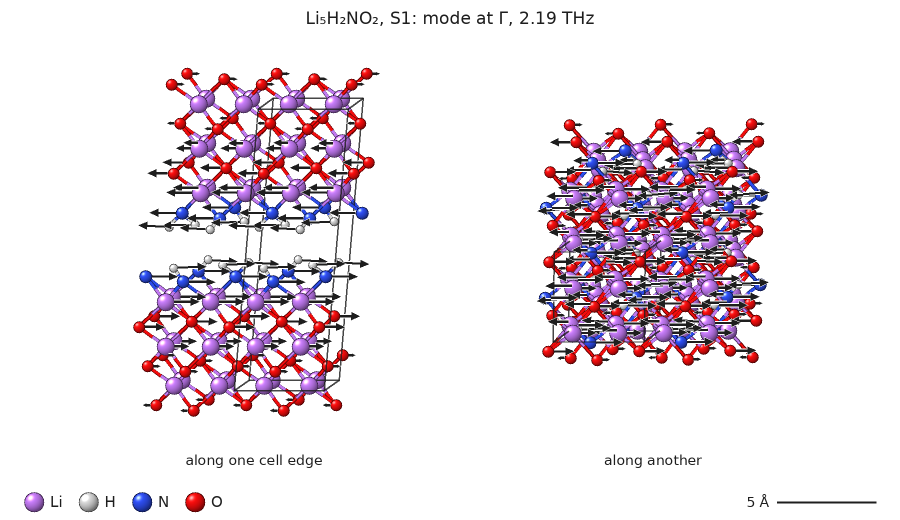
The lowest optical mode at Γ, in S1: 2.19 THz (73 cm⁻¹). By kinetic energy it is 39% Li, 31% N and 24% O. The arrows give the atoms' displacements, much enlarged and seen along two edges of the cell. Those under 15% of the largest are left out.

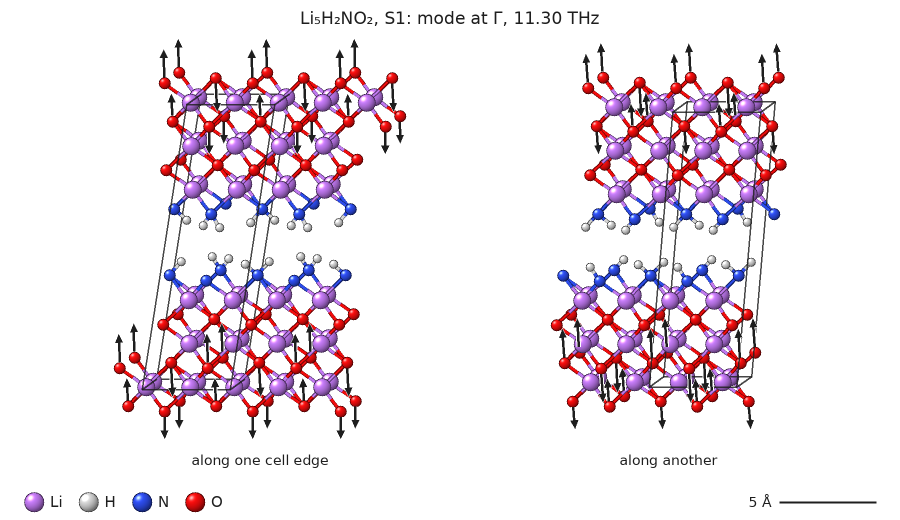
The mode at Γ in which O carries most of the motion, in S1: 11.30 THz (377 cm⁻¹). By kinetic energy it is 99% O. The arrows give the atoms' displacements, much enlarged and seen along two edges of the cell. Those under 15% of the largest are left out.

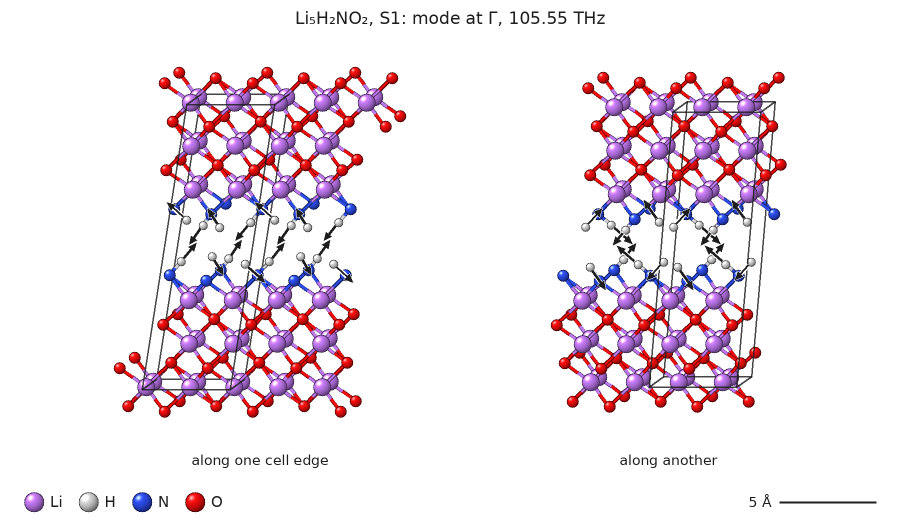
The highest mode at Γ, in S1: 105.55 THz (3521 cm⁻¹). By kinetic energy it is 92% H. The arrows give the atoms' displacements, much enlarged and seen along two edges of the cell. Those under 15% of the largest are left out.

## S2, at 0.0 meV/atom

Harmonic phonons, in a supercell of 160 atoms: the mean frequency is 20.23 THz and the highest 105.36 THz.
This small supercell only interpolates most wave vectors, so imaginary modes in it are weak evidence of instability. They came out at q = (0, 0, 0.5), 2.49i THz (its cell is too large to follow).
On the mesh, 0.1% of the modes came out below 0.3i THz. Imaginary modes count as real in what follows.
The zero-point energy is 125.5 meV/atom. The vibrational free energy is 111.8 meV/atom at 300 K and -37.1 at 900 K, with entropies of 1.42 and 4.01 k per atom.

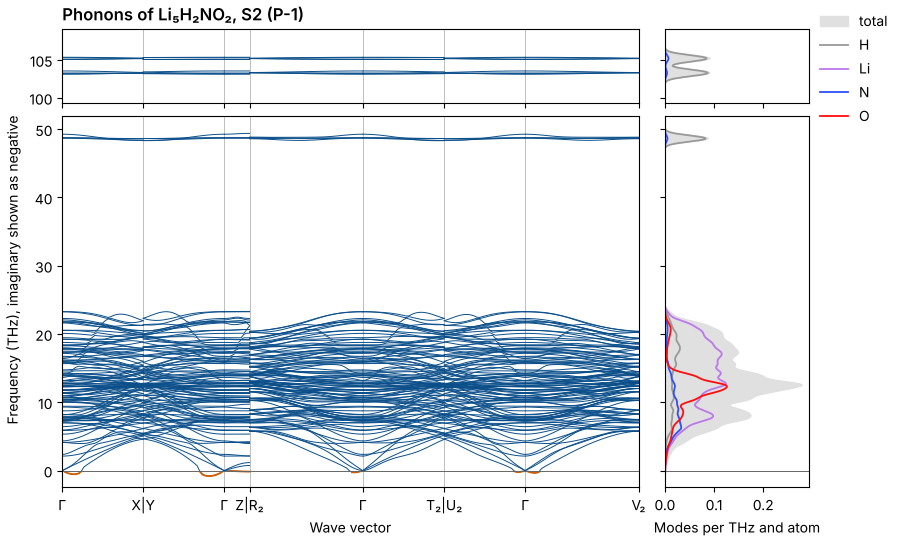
The phonon dispersion of S2, at 0.0 meV/atom, and its density of states by element, from finite displacements in a supercell of 1280 atoms in the learned potential, with no splitting of longitudinal and transverse optical modes at Γ (the frequency axis is broken). The softest mode is 0.81i THz, too little to call it unstable. The top tenth of the frequency range, which ends near 105.4 THz, is 94% H by kinetic energy, and the lowest 15% of the modes are 45% Li, 25% N and 20% O.

## S3, at 0.0 meV/atom

Harmonic phonons, in a supercell of 160 atoms: the mean frequency is 20.24 THz and the highest 105.28 THz.
This small supercell only interpolates most wave vectors, so imaginary modes in it are weak evidence of instability. They came out at q = (0, 0, 0.5), 2.50i THz (its cell is too large to follow).
On the mesh, 0.1% of the modes came out below 0.3i THz. Imaginary modes count as real in what follows.
The zero-point energy is 125.6 meV/atom. The vibrational free energy is 112.0 meV/atom at 300 K and -36.6 at 900 K, with entropies of 1.41 and 4.00 k per atom.

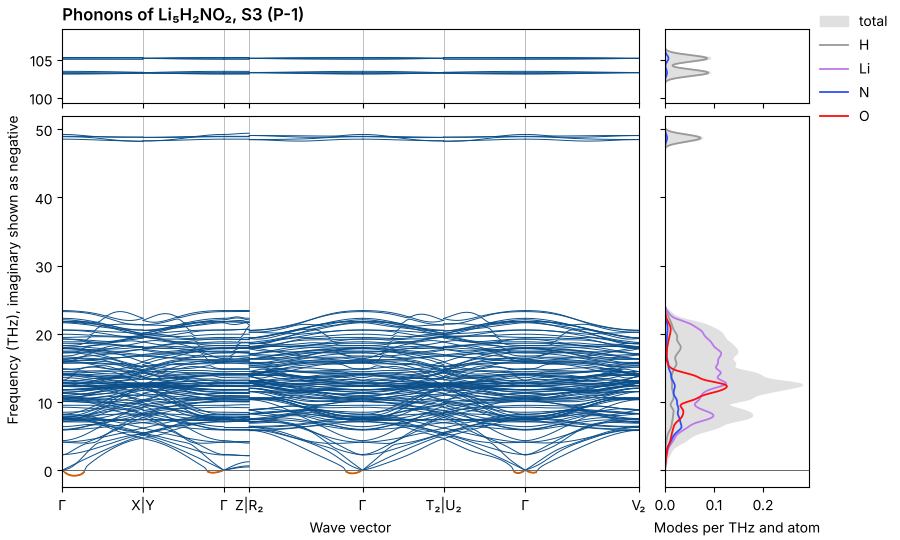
The phonon dispersion of S3, at 0.0 meV/atom, and its density of states by element, from finite displacements in a supercell of 1280 atoms in the learned potential, with no splitting of longitudinal and transverse optical modes at Γ (the frequency axis is broken). A branch dips to 0.81i THz, but only where it is interpolated: at the wave vectors that the supercell holds, none is imaginary. The search's smaller supercell had given 2.50i THz at q = (0, 0, 0.5), which this one doesn't bear out. The top tenth of the frequency range, which ends near 105.3 THz, is 94% H by kinetic energy, and the lowest 15% of the modes are 46% Li, 25% N and 20% O.
